# Inelastic neutron scattering: BaSrV3PbO9, polymorph F1

The nominal charges in BaSrV3PbO9 are Ba +2, Sr +2, V +4, Pb +2 and O -2.

The phonons here are calculated in the learned interatomic potential that was used for the structure search.

A neutron that creates a phonon loses that phonon's energy, so the scattering at each momentum transfer Q maps the spectrum. For one mode of angular frequency ω and eigenvector e, the strength is |Σ b·exp(−Q·U·Q/2)·(Q·e)/√m|²·(n + 1)·ħ/(2ω). Σ runs over the primitive cell's N atoms, b is the natural element's coherent scattering length in pymatgen's table, U the atom's mean square displacement, m its mass and n the mode's occupation. The dynamical matrix is taken at Q with the atoms' positions in its phases, so e already holds the phase factor through which the atoms interfere. S(Q, E) is the sum of the strengths in an energy bin, averaged over the directions of Q, and divided by N and by the bin's width. Modes under 0.1 THz are left out.

Polymorph F1 is an ensemble of orderings. This covers ordering F1-79 (P4mm, 60 atoms), ordering F1-491 (P4mm, 60 atoms), ordering F1-131 (P4/mmm, 60 atoms) and ordering F1-114 (P4mm, 60 atoms), which stand for 63%, 17%, 9% and 6% of its weight at 300 K, each for itself and for any uncalculated orderings that are assigned to it.

## Ordering F1-79

The phonons are the learned potential's, from a supercell of 3480 atoms. In each of 40 shells of Q, 0.25 1/Å thick, 100 vectors were drawn at random. The table gives S(Q, E) in thousandths of fm² per meV and atom, averaged over ranges of Q in 1/Å. Empty rows are skipped. Below the optical modes the scattering comes from few of the vectors, and is the least sure. Warming fills the low modes, but its thermal factor also weakens every one-phonon line, so the warm spectrum can lie under the cold one at high energies.

| Energy (meV) | 20 K, Q 0 to 2 | 20 K, Q 2 to 4 | 20 K, Q 4 to 6 | 20 K, Q 6 to 8 | 20 K, Q 8 to 10 | 300 K, Q 2 to 10 |
| --- | --- | --- | --- | --- | --- | --- |
| 0.0 to 2.1 | 0.0 | 0.0 | 39.5 | 0.7 | 9.8 | 119.7 |
| 2.1 to 4.1 | 0.0 | 1.8 | 0.3 | 4.9 | 25.9 | 41.1 |
| 4.1 to 6.2 | 4.1 | 30.4 | 76.7 | 135.9 | 219.9 | 309.2 |
| 6.2 to 8.3 | 2.5 | 15.6 | 41.9 | 78.5 | 123.1 | 147.3 |
| 8.3 to 10.4 | 0.3 | 3.2 | 9.3 | 12.5 | 26.9 | 32.9 |
| 10.4 to 12.4 | 0.3 | 5.1 | 12.4 | 23.9 | 37.0 | 45.2 |
| 12.4 to 14.5 | 0.6 | 11.5 | 29.4 | 45.8 | 88.6 | 87.5 |
| 14.5 to 16.6 | 1.9 | 18.0 | 48.7 | 84.7 | 135.7 | 128.6 |
| 16.6 to 18.7 | 0.5 | 5.4 | 14.9 | 27.1 | 38.4 | 36.0 |
| 18.7 to 20.7 | 0.1 | 4.4 | 12.8 | 23.0 | 33.7 | 29.1 |
| 20.7 to 22.8 | 0.6 | 12.7 | 33.5 | 54.0 | 85.3 | 68.8 |
| 22.8 to 24.9 | 0.8 | 14.7 | 41.1 | 62.3 | 99.7 | 76.9 |
| 24.9 to 26.9 | 0.8 | 18.4 | 47.6 | 72.3 | 119.2 | 86.5 |
| 26.9 to 29.0 | 0.5 | 10.5 | 29.9 | 44.4 | 68.6 | 49.7 |
| 29.0 to 31.1 | 0.5 | 10.2 | 27.2 | 42.0 | 63.6 | 44.5 |
| 31.1 to 33.2 | 0.7 | 11.8 | 31.6 | 52.8 | 79.1 | 52.8 |
| 33.2 to 35.2 | 0.5 | 8.4 | 20.5 | 39.6 | 53.5 | 35.8 |
| 35.2 to 37.3 | 0.7 | 14.3 | 37.0 | 68.9 | 95.9 | 61.5 |
| 37.3 to 39.4 | 0.8 | 17.7 | 45.9 | 80.6 | 121.4 | 73.9 |
| 39.4 to 41.5 | 0.5 | 12.1 | 29.0 | 52.0 | 77.3 | 46.5 |
| 41.5 to 43.5 | 0.9 | 12.6 | 26.2 | 59.6 | 79.4 | 47.2 |
| 43.5 to 45.6 | 1.5 | 15.3 | 34.8 | 72.2 | 95.2 | 56.8 |
| 45.6 to 47.7 | 1.7 | 11.0 | 29.8 | 57.7 | 85.4 | 47.3 |
| 47.7 to 49.7 | 1.6 | 9.4 | 24.1 | 43.0 | 74.4 | 38.2 |
| 49.7 to 51.8 | 1.4 | 7.2 | 20.6 | 35.8 | 58.4 | 30.6 |
| 51.8 to 53.9 | 1.5 | 7.4 | 21.6 | 36.1 | 55.2 | 29.9 |
| 53.9 to 56.0 | 1.9 | 7.8 | 23.4 | 40.9 | 57.5 | 31.9 |
| 56.0 to 58.0 | 1.8 | 9.5 | 24.8 | 44.2 | 59.4 | 33.8 |
| 58.0 to 60.1 | 1.9 | 8.0 | 21.9 | 40.9 | 57.0 | 30.9 |
| 60.1 to 62.2 | 2.5 | 10.9 | 26.6 | 47.1 | 71.7 | 37.5 |
| 62.2 to 64.3 | 2.7 | 11.5 | 28.3 | 52.2 | 75.1 | 40.0 |
| 64.3 to 66.3 | 1.8 | 6.3 | 15.3 | 31.5 | 47.9 | 24.0 |
| 66.3 to 68.4 | 1.4 | 5.3 | 12.3 | 24.3 | 36.4 | 18.4 |
| 68.4 to 70.5 | 1.5 | 4.5 | 11.5 | 22.9 | 37.3 | 17.9 |
| 70.5 to 72.5 | 0.9 | 2.5 | 6.6 | 14.4 | 20.6 | 10.4 |
| 72.5 to 74.6 | 0.4 | 0.9 | 2.7 | 4.8 | 8.7 | 4.0 |
| 74.6 to 76.7 | 0.4 | 0.9 | 2.6 | 5.3 | 7.9 | 3.9 |
| 76.7 to 78.8 | 0.2 | 0.3 | 0.9 | 2.2 | 2.9 | 1.5 |
| 78.8 to 80.8 | 0.1 | 0.1 | 0.4 | 0.7 | 1.0 | 0.5 |

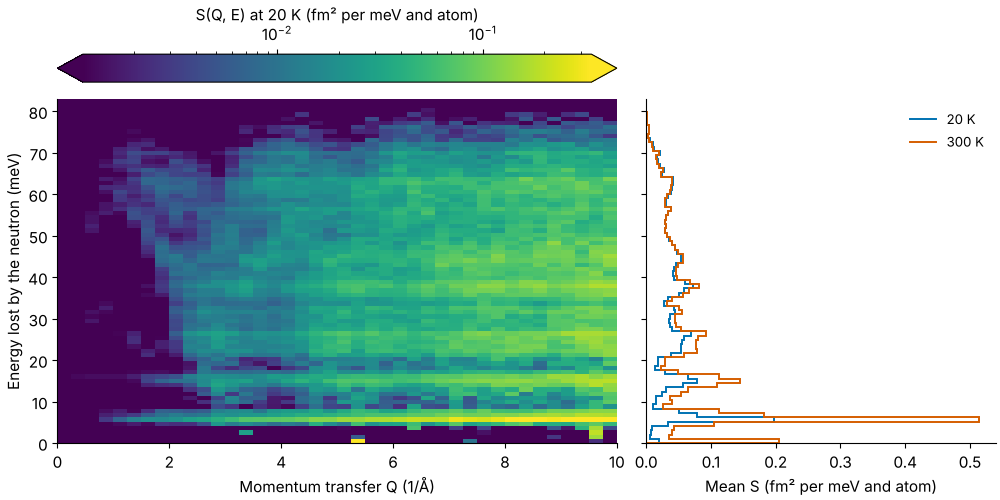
The coherent one-phonon scattering by a powder of ordering F1-79 at 20 K (left, on a logarithmic scale), and its mean over Q from 2 to 10 1/Å at two temperatures (right). The speckle comes from sampling 100 vectors in each shell of Q.

These are the peaks of the mean spectrum at 20 K. A peak is a bin, 1.04 meV wide, that stands over three combined standard errors above the dip between it and any higher one. The search starts after the first bin that lies wholly above 0.1 THz, and at most the ten highest are listed.

| Energy (meV) | THz | S (fm² per meV and atom) | Standard error of S over ten batches of directions |
| --- | --- | --- | --- |
| 5.7 | 1.38 | 0.1975 | ±0.0040 |
| 15.0 | 3.63 | 0.0788 | ±0.0012 |
| 26.4 | 6.39 | 0.0696 | ±0.0021 |
| 31.6 | 7.64 | 0.0451 | ±0.0016 |
| 37.8 | 9.15 | 0.0724 | ±0.0016 |
| 44.0 | 10.65 | 0.0545 | ±0.0020 |
| 56.5 | 13.66 | 0.0388 | ±0.0013 |
| 63.7 | 15.41 | 0.0418 | ±0.0015 |
| 70.0 | 16.91 | 0.0212 | ±0.0006 |

## Ordering F1-491

The phonons are the learned potential's, from a supercell of 3480 atoms. In each of 40 shells of Q, 0.25 1/Å thick, 100 vectors were drawn at random. The table gives S(Q, E) in thousandths of fm² per meV and atom, averaged over ranges of Q in 1/Å. Empty rows are skipped. Below the optical modes the scattering comes from few of the vectors, and is the least sure. Warming fills the low modes, but its thermal factor also weakens every one-phonon line, so the warm spectrum can lie under the cold one at high energies.

| Energy (meV) | 20 K, Q 0 to 2 | 20 K, Q 2 to 4 | 20 K, Q 4 to 6 | 20 K, Q 6 to 8 | 20 K, Q 8 to 10 | 300 K, Q 2 to 10 |
| --- | --- | --- | --- | --- | --- | --- |
| 0.0 to 2.1 | 0.0 | 0.0 | 40.3 | 0.7 | 10.4 | 123.8 |
| 2.1 to 4.1 | 0.0 | 1.8 | 0.3 | 4.9 | 27.2 | 42.7 |
| 4.1 to 6.2 | 2.7 | 20.6 | 50.3 | 92.7 | 147.6 | 216.5 |
| 6.2 to 8.2 | 3.6 | 24.7 | 67.2 | 118.2 | 192.1 | 240.2 |
| 8.2 to 10.3 | 0.2 | 3.0 | 8.8 | 12.6 | 24.6 | 31.7 |
| 10.3 to 12.3 | 0.2 | 5.5 | 12.8 | 22.3 | 38.1 | 45.6 |
| 12.3 to 14.4 | 0.6 | 9.3 | 23.8 | 39.6 | 72.8 | 73.3 |
| 14.4 to 16.4 | 1.9 | 18.8 | 50.7 | 86.0 | 138.4 | 131.9 |
| 16.4 to 18.5 | 0.6 | 5.7 | 15.0 | 27.0 | 42.0 | 37.8 |
| 18.5 to 20.5 | 0.1 | 4.2 | 12.1 | 23.1 | 31.5 | 28.0 |
| 20.5 to 22.6 | 0.5 | 11.6 | 30.3 | 48.4 | 75.5 | 62.0 |
| 22.6 to 24.6 | 0.7 | 13.1 | 35.6 | 60.8 | 96.9 | 73.4 |
| 24.6 to 26.7 | 0.7 | 16.5 | 46.9 | 64.1 | 110.8 | 81.0 |
| 26.7 to 28.7 | 0.5 | 12.8 | 32.9 | 53.4 | 81.6 | 59.1 |
| 28.7 to 30.8 | 0.5 | 10.2 | 27.5 | 41.2 | 62.6 | 44.6 |
| 30.8 to 32.8 | 0.7 | 12.0 | 32.3 | 49.1 | 75.4 | 51.4 |
| 32.8 to 34.9 | 0.5 | 8.9 | 23.9 | 42.7 | 58.1 | 39.4 |
| 34.9 to 36.9 | 0.6 | 14.1 | 35.9 | 65.7 | 93.8 | 60.0 |
| 36.9 to 39.0 | 0.8 | 17.3 | 45.0 | 81.3 | 121.9 | 74.4 |
| 39.0 to 41.0 | 0.7 | 15.1 | 36.9 | 67.4 | 97.1 | 59.6 |
| 41.0 to 43.1 | 0.7 | 11.6 | 23.9 | 52.6 | 72.8 | 42.9 |
| 43.1 to 45.1 | 1.4 | 14.6 | 32.0 | 70.7 | 88.3 | 54.0 |
| 45.1 to 47.2 | 1.8 | 12.7 | 33.3 | 64.6 | 95.7 | 53.3 |
| 47.2 to 49.2 | 1.6 | 9.3 | 23.7 | 42.9 | 71.6 | 37.6 |
| 49.2 to 51.3 | 1.5 | 8.3 | 22.9 | 39.8 | 67.3 | 34.8 |
| 51.3 to 53.3 | 1.6 | 7.2 | 22.0 | 35.5 | 54.6 | 29.8 |
| 53.3 to 55.4 | 1.5 | 7.4 | 20.8 | 38.1 | 54.8 | 30.0 |
| 55.4 to 57.4 | 1.7 | 7.9 | 22.2 | 38.7 | 50.2 | 29.3 |
| 57.4 to 59.5 | 1.9 | 8.0 | 22.4 | 41.0 | 57.7 | 31.4 |
| 59.5 to 61.5 | 2.2 | 11.0 | 28.6 | 49.2 | 76.9 | 40.0 |
| 61.5 to 63.6 | 2.8 | 11.6 | 27.1 | 51.6 | 71.4 | 38.9 |
| 63.6 to 65.6 | 2.2 | 7.7 | 19.5 | 38.1 | 56.0 | 29.0 |
| 65.6 to 67.7 | 1.6 | 6.5 | 13.9 | 29.9 | 44.9 | 22.5 |
| 67.7 to 69.8 | 1.7 | 4.9 | 13.3 | 25.2 | 41.9 | 20.1 |
| 69.8 to 71.8 | 0.9 | 2.2 | 5.9 | 12.1 | 19.5 | 9.3 |
| 71.8 to 73.9 | 0.6 | 1.4 | 3.9 | 8.3 | 11.4 | 5.9 |
| 73.9 to 75.9 | 0.5 | 1.2 | 3.4 | 6.4 | 10.3 | 5.0 |
| 75.9 to 78.0 | 0.2 | 0.3 | 1.2 | 2.5 | 3.3 | 1.7 |
| 78.0 to 80.0 | 0.1 | 0.1 | 0.4 | 0.7 | 1.1 | 0.5 |

These are the peaks of the mean spectrum at 20 K. A peak is a bin, 1.03 meV wide, that stands over three combined standard errors above the dip between it and any higher one. The search starts after the first bin that lies wholly above 0.1 THz, and at most the ten highest are listed.

| Energy (meV) | THz | S (fm² per meV and atom) | Standard error of S over ten batches of directions |
| --- | --- | --- | --- |
| 6.7 | 1.61 | 0.1476 | ±0.0017 |
| 14.9 | 3.60 | 0.0798 | ±0.0014 |
| 26.2 | 6.32 | 0.0596 | ±0.0019 |
| 31.3 | 7.56 | 0.0431 | ±0.0020 |
| 37.4 | 9.05 | 0.0666 | ±0.0016 |
| 45.6 | 11.04 | 0.0536 | ±0.0024 |
| 61.0 | 14.76 | 0.0436 | ±0.0014 |
| 71.3 | 17.24 | 0.0118 | ±0.0003 |

## Ordering F1-131

The phonons are the learned potential's, from a supercell of 3480 atoms. In each of 40 shells of Q, 0.25 1/Å thick, 100 vectors were drawn at random. The table gives S(Q, E) in thousandths of fm² per meV and atom, averaged over ranges of Q in 1/Å. Empty rows are skipped. Below the optical modes the scattering comes from few of the vectors, and is the least sure. Warming fills the low modes, but its thermal factor also weakens every one-phonon line, so the warm spectrum can lie under the cold one at high energies.

| Energy (meV) | 20 K, Q 0 to 2 | 20 K, Q 2 to 4 | 20 K, Q 4 to 6 | 20 K, Q 6 to 8 | 20 K, Q 8 to 10 | 300 K, Q 2 to 10 |
| --- | --- | --- | --- | --- | --- | --- |
| 0.0 to 2.1 | 0.0 | 0.0 | 36.3 | 1.1 | 7.0 | 106.1 |
| 2.1 to 4.2 | 0.1 | 2.8 | 2.4 | 7.5 | 27.0 | 44.3 |
| 4.2 to 6.4 | 4.0 | 28.6 | 73.9 | 132.4 | 214.3 | 298.6 |
| 6.4 to 8.5 | 2.5 | 16.2 | 42.3 | 81.3 | 124.8 | 147.6 |
| 8.5 to 10.6 | 0.3 | 4.6 | 12.7 | 15.7 | 33.9 | 42.3 |
| 10.6 to 12.7 | 0.2 | 5.8 | 14.7 | 25.6 | 40.1 | 49.5 |
| 12.7 to 14.8 | 0.7 | 10.9 | 28.4 | 44.3 | 90.0 | 85.3 |
| 14.8 to 17.0 | 1.7 | 15.6 | 41.1 | 73.5 | 111.8 | 107.1 |
| 17.0 to 19.1 | 0.4 | 3.9 | 10.7 | 21.3 | 32.0 | 27.9 |
| 19.1 to 21.2 | 0.1 | 4.7 | 13.1 | 23.3 | 32.4 | 28.9 |
| 21.2 to 23.3 | 0.6 | 12.8 | 34.5 | 56.6 | 88.5 | 71.1 |
| 23.3 to 25.5 | 0.7 | 15.0 | 43.1 | 63.2 | 111.3 | 81.3 |
| 25.5 to 27.6 | 0.6 | 15.0 | 39.4 | 60.9 | 93.3 | 69.8 |
| 27.6 to 29.7 | 0.6 | 12.7 | 35.1 | 50.3 | 80.5 | 57.5 |
| 29.7 to 31.8 | 0.6 | 11.4 | 28.6 | 41.8 | 67.0 | 46.0 |
| 31.8 to 33.9 | 0.7 | 10.1 | 25.8 | 50.9 | 66.4 | 45.8 |
| 33.9 to 36.1 | 0.4 | 10.0 | 27.1 | 46.7 | 69.9 | 44.7 |
| 36.1 to 38.2 | 0.8 | 18.2 | 47.5 | 88.7 | 127.3 | 79.8 |
| 38.2 to 40.3 | 0.6 | 13.9 | 35.1 | 59.8 | 89.9 | 55.1 |
| 40.3 to 42.4 | 0.7 | 11.8 | 27.8 | 54.7 | 79.9 | 47.2 |
| 42.4 to 44.5 | 1.1 | 14.7 | 28.7 | 66.0 | 84.5 | 51.3 |
| 44.5 to 46.7 | 1.7 | 15.3 | 38.6 | 77.4 | 107.7 | 62.1 |
| 46.7 to 48.8 | 1.7 | 9.8 | 26.0 | 46.4 | 73.5 | 39.8 |
| 48.8 to 50.9 | 1.5 | 7.4 | 20.3 | 38.7 | 65.3 | 33.2 |
| 50.9 to 53.0 | 1.4 | 7.4 | 21.6 | 34.0 | 53.7 | 29.3 |
| 53.0 to 55.1 | 1.8 | 7.8 | 23.4 | 38.4 | 56.9 | 31.4 |
| 55.1 to 57.3 | 1.7 | 8.4 | 22.1 | 42.4 | 55.2 | 31.5 |
| 57.3 to 59.4 | 2.0 | 9.4 | 26.3 | 46.7 | 67.7 | 36.6 |
| 59.4 to 61.5 | 2.5 | 10.2 | 25.1 | 44.6 | 66.4 | 35.3 |
| 61.5 to 63.6 | 2.5 | 10.1 | 24.3 | 46.9 | 67.9 | 35.9 |
| 63.6 to 65.7 | 1.9 | 8.4 | 21.0 | 40.8 | 58.7 | 30.8 |
| 65.7 to 67.9 | 2.2 | 7.0 | 17.5 | 33.5 | 52.9 | 26.3 |
| 67.9 to 70.0 | 0.9 | 3.1 | 7.5 | 14.6 | 22.1 | 11.2 |
| 70.0 to 72.1 | 0.6 | 1.8 | 4.7 | 10.1 | 16.1 | 7.7 |
| 72.1 to 74.2 | 0.7 | 2.0 | 5.4 | 10.5 | 17.2 | 8.2 |
| 74.2 to 76.4 | 0.3 | 0.5 | 1.7 | 3.8 | 6.0 | 2.8 |
| 76.4 to 78.5 | 0.3 | 0.8 | 2.2 | 4.1 | 6.0 | 3.0 |
| 78.5 to 80.6 | 0.1 | 0.2 | 0.8 | 1.8 | 2.6 | 1.3 |
| 80.6 to 82.7 | 0.1 | 0.1 | 0.3 | 0.6 | 0.8 | 0.4 |

These are the peaks of the mean spectrum at 20 K. A peak is a bin, 1.06 meV wide, that stands over three combined standard errors above the dip between it and any higher one. The search starts after the first bin that lies wholly above 0.1 THz, and at most the ten highest are listed.

| Energy (meV) | THz | S (fm² per meV and atom) | Standard error of S over ten batches of directions |
| --- | --- | --- | --- |
| 5.8 | 1.41 | 0.1140 | ±0.0020 |
| 15.4 | 3.72 | 0.0698 | ±0.0015 |
| 24.9 | 6.03 | 0.0595 | ±0.0025 |
| 37.6 | 9.10 | 0.0768 | ±0.0037 |
| 45.1 | 10.90 | 0.0657 | ±0.0018 |
| 55.7 | 13.46 | 0.0354 | ±0.0016 |
| 59.9 | 14.49 | 0.0399 | ±0.0015 |
| 62.0 | 15.00 | 0.0422 | ±0.0009 |
| 72.6 | 17.56 | 0.0135 | ±0.0006 |
| 76.9 | 18.59 | 0.0046 | ±0.0003 |

## Ordering F1-114

The phonons are the learned potential's, from a supercell of 3480 atoms. In each of 40 shells of Q, 0.25 1/Å thick, 100 vectors were drawn at random. The table gives S(Q, E) in thousandths of fm² per meV and atom, averaged over ranges of Q in 1/Å. Empty rows are skipped. Below the optical modes the scattering comes from few of the vectors, and is the least sure. Warming fills the low modes, but its thermal factor also weakens every one-phonon line, so the warm spectrum can lie under the cold one at high energies.

| Energy (meV) | 20 K, Q 0 to 2 | 20 K, Q 2 to 4 | 20 K, Q 4 to 6 | 20 K, Q 6 to 8 | 20 K, Q 8 to 10 | 300 K, Q 2 to 10 |
| --- | --- | --- | --- | --- | --- | --- |
| 0.0 to 2.0 | 0.0 | 0.0 | 38.6 | 0.9 | 8.2 | 113.8 |
| 2.0 to 4.1 | 0.1 | 1.9 | 0.4 | 4.7 | 25.6 | 39.2 |
| 4.1 to 6.1 | 4.4 | 31.0 | 78.8 | 139.9 | 227.2 | 314.6 |
| 6.1 to 8.2 | 2.7 | 16.7 | 44.0 | 82.1 | 127.9 | 150.0 |
| 8.2 to 10.2 | 0.3 | 4.0 | 11.4 | 16.8 | 32.3 | 41.2 |
| 10.2 to 12.3 | 0.2 | 4.9 | 11.7 | 20.8 | 34.0 | 41.8 |
| 12.3 to 14.3 | 0.4 | 9.1 | 23.1 | 37.1 | 72.4 | 73.0 |
| 14.3 to 16.4 | 1.7 | 17.3 | 46.7 | 79.8 | 126.1 | 121.8 |
| 16.4 to 18.4 | 0.9 | 6.4 | 16.6 | 31.9 | 49.1 | 43.6 |
| 18.4 to 20.5 | 0.0 | 2.3 | 7.6 | 12.1 | 20.0 | 16.6 |
| 20.5 to 22.5 | 0.4 | 11.6 | 31.0 | 55.9 | 82.5 | 68.0 |
| 22.5 to 24.6 | 0.7 | 14.5 | 41.5 | 62.4 | 101.9 | 78.7 |
| 24.6 to 26.6 | 0.8 | 18.6 | 50.0 | 74.4 | 122.3 | 90.1 |
| 26.6 to 28.7 | 0.7 | 16.9 | 43.8 | 69.1 | 106.3 | 77.0 |
| 28.7 to 30.7 | 0.5 | 10.6 | 29.9 | 39.9 | 68.3 | 46.6 |
| 30.7 to 32.8 | 0.7 | 10.8 | 26.7 | 47.8 | 66.4 | 45.9 |
| 32.8 to 34.8 | 0.5 | 6.9 | 19.3 | 34.9 | 48.0 | 32.0 |
| 34.8 to 36.9 | 0.7 | 13.1 | 32.7 | 62.8 | 92.7 | 57.5 |
| 36.9 to 38.9 | 0.7 | 15.7 | 41.7 | 75.7 | 104.4 | 66.7 |
| 38.9 to 41.0 | 0.6 | 13.0 | 31.3 | 54.1 | 82.9 | 49.8 |
| 41.0 to 43.0 | 0.6 | 11.0 | 25.7 | 50.9 | 71.1 | 42.7 |
| 43.0 to 45.1 | 1.3 | 15.7 | 31.7 | 72.4 | 94.4 | 56.3 |
| 45.1 to 47.1 | 1.7 | 13.5 | 35.2 | 69.9 | 99.1 | 56.2 |
| 47.1 to 49.2 | 1.7 | 9.6 | 24.6 | 44.2 | 72.0 | 38.3 |
| 49.2 to 51.2 | 1.4 | 8.0 | 22.5 | 39.8 | 67.0 | 34.5 |
| 51.2 to 53.3 | 1.4 | 7.6 | 21.9 | 36.3 | 56.2 | 30.5 |
| 53.3 to 55.3 | 2.0 | 8.5 | 25.9 | 44.2 | 62.5 | 34.9 |
| 55.3 to 57.4 | 1.6 | 7.8 | 20.1 | 37.0 | 50.0 | 28.2 |
| 57.4 to 59.4 | 1.7 | 8.2 | 23.6 | 40.6 | 56.5 | 31.4 |
| 59.4 to 61.5 | 2.6 | 11.1 | 28.1 | 51.1 | 78.4 | 40.7 |
| 61.5 to 63.5 | 2.5 | 10.5 | 24.6 | 47.6 | 67.1 | 35.9 |
| 63.5 to 65.6 | 2.5 | 9.2 | 22.9 | 44.9 | 66.9 | 34.4 |
| 65.6 to 67.6 | 1.6 | 6.1 | 13.9 | 27.8 | 41.6 | 21.2 |
| 67.6 to 69.7 | 1.4 | 4.3 | 10.7 | 20.3 | 32.5 | 16.0 |
| 69.7 to 71.7 | 0.5 | 1.2 | 4.1 | 9.3 | 14.2 | 6.8 |
| 71.7 to 73.8 | 0.6 | 1.7 | 4.6 | 8.1 | 13.9 | 6.7 |
| 73.8 to 75.8 | 0.7 | 2.1 | 5.2 | 10.7 | 16.3 | 8.0 |
| 75.8 to 77.9 | 0.3 | 0.5 | 2.0 | 4.4 | 6.3 | 3.1 |
| 77.9 to 79.9 | 0.2 | 0.2 | 0.5 | 1.0 | 1.4 | 0.7 |

These are the peaks of the mean spectrum at 20 K. A peak is a bin, 1.02 meV wide, that stands over three combined standard errors above the dip between it and any higher one. The search starts after the first bin that lies wholly above 0.1 THz, and at most the ten highest are listed.

| Energy (meV) | THz | S (fm² per meV and atom) | Standard error of S over ten batches of directions |
| --- | --- | --- | --- |
| 5.6 | 1.36 | 0.1747 | ±0.0027 |
| 15.9 | 3.84 | 0.0727 | ±0.0005 |
| 26.1 | 6.32 | 0.0673 | ±0.0017 |
| 37.4 | 9.04 | 0.0627 | ±0.0021 |
| 44.6 | 10.78 | 0.0650 | ±0.0021 |
| 54.8 | 13.25 | 0.0358 | ±0.0015 |
| 61.0 | 14.74 | 0.0425 | ±0.0014 |
| 64.0 | 15.48 | 0.0438 | ±0.0014 |
| 71.2 | 17.22 | 0.0101 | ±0.0006 |
| 74.3 | 17.96 | 0.0089 | ±0.0003 |

## Limits

As a test, six supercells were drawn from the harmonic phonons' own distribution of displacements, with zero-point motion. This is the rms force that the harmonic constants miss in them, as a share of the whole, at the first of 100, 300 and 600 K where it passes 40%. The test's supercell is smaller than the phonons', and has harmonic constants of its own. A large share need not shift an element's mean frequency much.

| T (K) | All atoms of ordering F1-79 | O | V | Sr | Ba | Pb |
| --- | --- | --- | --- | --- | --- | --- |
| 300 | 33% | 31% | 37% | 26% | 19% | 45% |
| 600 | 47% | 46% | 50% | 32% | 29% | 57% |

| T (K) | All atoms of ordering F1-491 | O | V | Sr | Ba | Pb |
| --- | --- | --- | --- | --- | --- | --- |
| 600 | 45% | 43% | 47% | 32% | 25% | 62% |

| T (K) | All atoms of ordering F1-131 | O | V | Sr | Ba | Pb |
| --- | --- | --- | --- | --- | --- | --- |
| 300 | 31% | 29% | 36% | 22% | 21% | 42% |
| 600 | 43% | 41% | 46% | 33% | 25% | 62% |

| T (K) | All atoms of ordering F1-114 | O | V | Sr | Ba | Pb |
| --- | --- | --- | --- | --- | --- | --- |
| 600 | 44% | 42% | 47% | 32% | 27% | 62% |

The bars cover the sampling alone. Incoherent scattering, absorption, scattering by several phonons and the modes' widths are left out, as is which Q and E an instrument can reach. In ordering F1-79 47% of the rms force at 600 K isn't harmonic, so its values at that temperature and above are rough. For Pb in ordering F1-79 45% of the rms force isn't harmonic at 300 K, so that element's motion is rough from there. In ordering F1-491 45% of the rms force at 600 K isn't harmonic, so its values at that temperature and above are rough. In ordering F1-131 43% of the rms force at 600 K isn't harmonic, so its values at that temperature and above are rough. For Pb in ordering F1-131 42% of the rms force isn't harmonic at 300 K, so that element's motion is rough from there. In ordering F1-114 44% of the rms force at 600 K isn't harmonic, so its values at that temperature and above are rough. No separate long-range electric term is added to the phonons, so the splitting of longitudinal from transverse optical modes is missing at Γ and rough near it. The potential has no spins, and magnetic scattering is left out.
